# Charges and bonding: Na4SrTe2F2, polymorph F1

The nominal charges in Na4SrTe2F2 are Na +1, Sr +2, Te -2 and F -1.

Values are for ordering F1-1 (Cmcm) alone. It stands for 100% of this polymorph's weight at 300 K, which includes any orderings that have no DFT of their own.

Bader's analysis divides space at the surfaces across which the electron density has no gradient, so that each nucleus has a basin. The basins were found in the density of all electrons, rebuilt from the projector-augmented waves, with the weights of Yu and Trinkle in critic2. The smooth valence density was then added up in them, since a grid can't resolve the cusps at the nuclei.

The cell has 18 atoms, and these vectors in Å, which fix the axes x, y and z and all fractional coordinates: a₁ = (4.5596, 0.0000, 0.0000); a₂ = (0.0000, 0.0000, 6.6119); a₃ = (2.2798, -13.1303, 0.0000). The density is that of r²SCAN+rVV10 in VASP at 600 eV, on a 5×4×2 mesh of k-points, and is tabulated on a grid of 80×120×240 points.

```
       N       E                     dE             d eps       ncg     rms          rms(c)
DAV:   1    -0.216286034647E+03   -0.21629E+03   -0.32862E+00  3352   0.113E+01    0.181E+01
DAV:   2    -0.216283149880E+03    0.28848E-02   -0.34947E-01  4296   0.447E+00    0.116E+01
DAV:   3    -0.216276171928E+03    0.69780E-02   -0.13360E-01  4380   0.303E+00    0.326E+00
DAV:   4    -0.216271328618E+03    0.48433E-02   -0.47903E-02  4136   0.169E+00    0.159E+00
DAV:   5    -0.216270083628E+03    0.12450E-02   -0.32492E-03  4436   0.382E-01    0.155E-01
DAV:   6    -0.216269899420E+03    0.18421E-03   -0.71853E-04  4336   0.200E-01    0.318E-01
DAV:   7    -0.216269700001E+03    0.19942E-03   -0.14292E-04  4184   0.672E-02    0.578E-02
DAV:   8    -0.216269643887E+03    0.56114E-04   -0.64510E-05  3776   0.661E-02    0.218E-02
DAV:   9    -0.216269593451E+03    0.50436E-04   -0.12645E-05  3148   0.297E-02    0.189E-02
DAV:  10    -0.216269600748E+03   -0.72975E-05   -0.89571E-06  2440   0.203E-02    0.101E-02
DAV:  11    -0.216269602822E+03   -0.20740E-05   -0.21895E-06  2136   0.131E-02
   1 F= -.21626960E+03 E0= -.21626960E+03  d E =-.720398E-24
```

This is critic2's table, with the atoms in order of atomic number. Volumes are in bohr³, each of 0.14818 Å³. The last column has the valence electrons in each basin, and the columns cp, ncp and mult, which label the sites, aren't used. Nor are Pop and Lap, the sums of the whole density and its Laplacian, which the cusps spoil.

```
* Integrated atomic properties
# Integrable properties 1 to 4
# Id   cp   ncp   Name  Z   mult     Volume            Pop             Lap          electrons
  1    1    1      F    9   --   1.08868447E+02  9.92993075E+00  9.01491804E+00  7.90065637E+00
  2    2    1      F    9   --   1.08868506E+02  9.92998301E+00  8.94942908E+00  7.90065872E+00
  3    3    2      F    9   --   1.12136874E+02  1.00637107E+01 -4.62674877E-01  7.92162921E+00
  4    4    2      F    9   --   1.12136872E+02  1.00640506E+01 -4.53217106E-01  7.92162950E+00
  5    5    3      Na   11  --   6.10976313E+01  1.01231953E+01  6.48294555E-02  6.15501083E+00
  6    6    3      Na   11  --   6.10976257E+01  1.01231361E+01  6.47578065E-02  6.15501094E+00
  7    7    4      Na   11  --   6.21315546E+01  1.01719880E+01  7.54604310E+00  6.15683168E+00
  8    8    4      Na   11  --   6.21315485E+01  1.01718922E+01  7.48368681E+00  6.15683140E+00
  9    9    5      Na   11  --   6.21607280E+01  1.07255164E+01  2.65786215E-01  6.15872893E+00
  10   10   5      Na   11  --   6.21607280E+01  1.07255164E+01  2.65786155E-01  6.15872893E+00
  11   11   3      Na   11  --   6.10976250E+01  1.01231953E+01  6.48484558E-02  6.15501083E+00
  12   12   3      Na   11  --   6.10976195E+01  1.01231361E+01  6.47768887E-02  6.15501094E+00
  13   13   6      Sr   38  --   1.35920671E+02  3.98444781E+01  6.12770946E+00  8.44140214E+00
  14   14   6      Sr   38  --   1.35920740E+02  3.98657919E+01  6.09220635E+00  8.44140193E+00
  15   15   7      Te   52  --   3.67980060E+02  5.33979493E+01 -2.80395894E+00  7.58997163E+00
  16   16   7      Te   52  --   3.67979946E+02  5.33886551E+01 -2.83480473E+00  7.58997118E+00
  17   17   8      Te   52  --   3.64262431E+02  1.48096233E+02 -1.97880670E+01  7.52075887E+00
  18   18   8      Te   52  --   3.64262253E+02  1.47405987E+02 -1.96620552E+01  7.52075800E+00
------------------------------------------------------------------------------------------------
  Sum                            2.67131186E+03  6.04274345E+02  3.66036090E-11  1.28000002E+02
```

critic2 took 8.9 s, reading the grids included, with 16 threads (Intel(R) Xeon(R) Processor).

The basins hold 128.000 of the cell's 128 valence electrons, and fill 395.85 of its 395.85 Å³. An atom's charge is the valence count that the calculation gives it, less the electrons N in its basin. Its radius is that of a sphere of the basin's volume.

| Site | Atoms | Fractional position | Valence | N | Charge (e) | Volume (Å³) | Radius (Å) |
| --- | --- | --- | --- | --- | --- | --- | --- |
| Na1 | 4 | 0.624 0.498 0.752 | 7 | 6.155 | +0.845 | 9.05 | 1.29 |
| Na2 | 2 | 0.939 0.750 0.123 | 7 | 6.157 | +0.843 | 9.21 | 1.30 |
| Na3 | 2 | 0.500 0.500 0.000 | 7 | 6.159 | +0.841 | 9.21 | 1.30 |
| Sr | 2 | 0.213 0.750 0.574 | 10 | 8.441 | +1.559 | 20.14 | 1.69 |
| Te1 | 2 | 0.937 0.250 0.127 | 6 | 7.590 | -1.590 | 54.53 | 2.35 |
| Te2 | 2 | 0.812 0.750 0.375 | 6 | 7.521 | -1.521 | 53.98 | 2.34 |
| F1 | 2 | 0.679 0.750 0.641 | 7 | 7.901 | -0.901 | 16.13 | 1.57 |
| F2 | 2 | 0.438 0.750 0.124 | 7 | 7.922 | -0.922 | 16.62 | 1.58 |

For an error bar the charges were found again in r²SCAN with lighter settings: 500 eV, a 2×2×1 mesh, a grid of 64×96×192 points and no rVV10.

```
* Integrated atomic properties
# Integrable properties 1 to 4
# Id   cp   ncp   Name  Z   mult     Volume            Pop             Lap          electrons
  1    1    1      F    9   --   1.08684293E+02  9.88684988E+00  8.16061630E+00  7.89737994E+00
  2    2    1      F    9   --   1.08684352E+02  9.88678204E+00  8.10085533E+00  7.89738229E+00
  3    3    2      F    9   --   1.11979867E+02  1.02784797E+01  4.75604133E+00  7.91834813E+00
  4    4    2      F    9   --   1.11979864E+02  1.02791736E+01  4.72344810E+00  7.91834842E+00
  5    5    3      Na   11  --   6.14533853E+01  1.01592205E+01  4.96619027E-02  6.15162447E+00
  6    6    3      Na   11  --   6.14533635E+01  1.01589291E+01  4.96880069E-02  6.15162452E+00
  7    7    4      Na   11  --   6.21253843E+01  1.01759003E+01  1.32971060E+01  6.15593226E+00
  8    8    4      Na   11  --   6.21253765E+01  1.01760409E+01  1.32118970E+01  6.15593196E+00
  9    9    5      Na   11  --   6.23213090E+01  1.14459385E+01 -2.08925491E-01  6.15428647E+00
  10   10   5      Na   11  --   6.23213090E+01  1.14459385E+01 -2.08925354E-01  6.15428647E+00
  11   11   3      Na   11  --   6.14533816E+01  1.01592205E+01  4.96754066E-02  6.15162450E+00
  12   12   3      Na   11  --   6.14533599E+01  1.01589291E+01  4.97014921E-02  6.15162455E+00
  13   13   6      Sr   38  --   1.35872974E+02  3.59291334E+01 -1.14466561E+01  8.43879799E+00
  14   14   6      Sr   38  --   1.35873037E+02  3.59257466E+01 -1.13688639E+01  8.43879776E+00
  15   15   7      Te   52  --   3.67794162E+02  5.53421264E+01 -1.57376311E+01  7.60250301E+00
  16   16   7      Te   52  --   3.67794034E+02  5.53230629E+01 -1.58399398E+01  7.60250250E+00
  17   17   8      Te   52  --   3.63971305E+02  2.40740383E+02  1.18301502E+00  7.52950285E+00
  18   18   8      Te   52  --   3.63971105E+02  2.39392118E+02  1.17923584E+00  7.52950196E+00
------------------------------------------------------------------------------------------------
  Sum                            2.67131186E+03  7.86863973E+02  2.72874612E-10  1.28000000E+02
```

critic2 took 2.7 s, reading the grids included, with 16 threads (Intel(R) Xeon(R) Processor @ 2.80GHz).

Then they were found with those settings in the hybrid HSE06.

```
       N       E                     dE             d eps       ncg     rms          rms(c)
DAV:   1    -0.891457038413E+02   -0.89146E+02   -0.96788E-01   696   0.656E+00    0.321E+00
DAV:   2    -0.891590847418E+02   -0.13381E-01   -0.10791E-01   948   0.164E+00    0.689E+00
DAV:   3    -0.891593282294E+02   -0.24349E-03   -0.44651E-03   840   0.377E-01    0.619E+00
DAV:   4    -0.891590425514E+02    0.28568E-03   -0.35472E-04   504   0.188E-01    0.469E+00
DAV:   5    -0.891589085468E+02    0.13400E-03   -0.23931E-04   456   0.123E-01    0.357E+00
DAV:   6    -0.891588510588E+02    0.57488E-04   -0.15048E-04   380   0.904E-02    0.270E+00
DAV:   7    -0.891588262867E+02    0.24772E-04   -0.10529E-04   372   0.688E-02    0.206E+00
DAV:   8    -0.891588161640E+02    0.10123E-04   -0.65386E-05   344   0.548E-02    0.156E+00
DAV:   9    -0.891588132545E+02    0.29095E-05   -0.46575E-05   344   0.412E-02    0.119E+00
DAV:  10    -0.891588134670E+02   -0.21255E-06   -0.32131E-05   344   0.334E-02    0.904E-01
DAV:  11    -0.891588149207E+02   -0.14537E-05   -0.22667E-05   344   0.265E-02    0.691E-01
DAV:  12    -0.891588166119E+02   -0.16912E-05   -0.15438E-05   332   0.221E-02    0.528E-01
DAV:  13    -0.891588181265E+02   -0.15146E-05   -0.10715E-05   332   0.178E-02    0.405E-01
DAV:  14    -0.891588195188E+02   -0.13923E-05   -0.75728E-06   332   0.150E-02
   1 F= -.89158820E+02 E0= -.89158820E+02  d E =-.618759E-14
```

```
* Integrated atomic properties
# Integrable properties 1 to 4
# Id   cp   ncp   Name  Z   mult     Volume            Pop             Lap          electrons
  1    1    1      F    9   --   1.08380175E+02  9.89226026E+00  7.47570762E+00  7.90251980E+00
  2    2    1      F    9   --   1.08380169E+02  9.89219037E+00  7.42625917E+00  7.90252478E+00
  3    3    2      F    9   --   1.11459674E+02  1.02790844E+01  4.80794119E+00  7.91903536E+00
  4    4    2      F    9   --   1.11459623E+02  1.02797786E+01  4.77223504E+00  7.91903232E+00
  5    5    3      Na   11  --   6.16680253E+01  1.01627990E+01  7.50992338E-02  6.15506701E+00
  6    6    3      Na   11  --   6.16680493E+01  1.01625070E+01  7.51550897E-02  6.15506978E+00
  7    7    4      Na   11  --   6.23572363E+01  1.01801046E+01  1.53606044E+01  6.15999437E+00
  8    8    4      Na   11  --   6.23572020E+01  1.01802459E+01  1.52561568E+01  6.15999275E+00
  9    9    5      Na   11  --   6.25579050E+01  1.14498629E+01 -1.45712028E-01  6.15812235E+00
  10   10   5      Na   11  --   6.25579052E+01  1.14498630E+01 -1.45711202E-01  6.15812241E+00
  11   11   3      Na   11  --   6.16680236E+01  1.01627989E+01  7.50990324E-02  6.15506696E+00
  12   12   3      Na   11  --   6.16680508E+01  1.01625070E+01  7.51550444E-02  6.15506983E+00
  13   13   6      Sr   38  --   1.35947233E+02  3.59276079E+01 -1.54290096E+01  8.43729970E+00
  14   14   6      Sr   38  --   1.35947180E+02  3.59242184E+01 -1.53694689E+01  8.43729913E+00
  15   15   7      Te   52  --   3.67755301E+02  5.53307434E+01 -1.62378192E+01  7.59186893E+00
  16   16   7      Te   52  --   3.67755185E+02  5.53116835E+01 -1.63482846E+01  7.59185933E+00
  17   17   8      Te   52  --   3.63862495E+02  2.40732034E+02  4.15445693E+00  7.52103391E+00
  18   18   8      Te   52  --   3.63862429E+02  2.39383770E+02  4.12213590E+00  7.52102132E+00
------------------------------------------------------------------------------------------------
  Sum                            2.67131186E+03  7.86864060E+02 -2.38245867E-10  1.28000000E+02
```

The error bar is the root of the sum of the squares of the two changes in each element's mean. It covers the settings and the choice between these two functionals, and not the choice of how to divide space.

| Element | First run (e) | Lighter settings (e) | HSE06 (e) | ± |
| --- | --- | --- | --- | --- |
| Na | +0.844 | +0.847 | +0.843 | 0.005 |
| Sr | +1.559 | +1.561 | +1.563 | 0.003 |
| Te | -1.555 | -1.566 | -1.556 | 0.014 |
| F | -0.911 | -0.908 | -0.911 | 0.004 |

Hirshfeld's rule divides space otherwise. It shares the density at each point among the atoms in proportion to their free, neutral densities, and usually gives smaller charges. Here it was applied to the smooth valence density of the first run.

```
* Integrated atomic properties
# Integrable properties 1 to 4
# Id   cp   ncp   Name  Z   mult     Volume            Pop             Lap          electrons
  1    1    1      F    9   --   6.49305272E+01  9.34248450E+00 -2.26704852E+00  7.31270593E+00
  2    2    1      F    9   --   6.49305272E+01  9.34253474E+00 -2.26705349E+00  7.31270598E+00
  3    3    2      F    9   --   6.70298009E+01  9.47106225E+00 -2.13943564E+00  7.32926217E+00
  4    4    2      F    9   --   6.70298009E+01  9.47140211E+00 -2.13945061E+00  7.32926244E+00
  5    5    3      Na   11  --   1.20216193E+02  1.07809260E+01  1.12690608E+00  6.79263748E+00
  6    6    3      Na   11  --   1.20216193E+02  1.07808665E+01  1.12708712E+00  6.79263730E+00
  7    7    4      Na   11  --   1.21062437E+02  1.08226836E+01  1.19096485E+00  6.78850354E+00
  8    8    4      Na   11  --   1.21062437E+02  1.08225877E+01  1.19089116E+00  6.78850319E+00
  9    9    5      Na   11  --   1.20794629E+02  1.13788018E+01  1.15149910E+00  6.79216676E+00
  10   10   5      Na   11  --   1.20794629E+02  1.13788018E+01  1.15149910E+00  6.79216676E+00
  11   11   3      Na   11  --   1.20216193E+02  1.07809260E+01  1.12690608E+00  6.79263748E+00
  12   12   3      Na   11  --   1.20216193E+02  1.07808665E+01  1.12708711E+00  6.79263731E+00
  13   13   6      Sr   38  --   2.49909254E+02  4.10691918E+01  2.73219885E+00  9.62797819E+00
  14   14   6      Sr   38  --   2.49909254E+02  4.10905106E+01  2.73228578E+00  9.62798295E+00
  15   15   7      Te   52  --   2.37799889E+02  5.20475224E+01 -1.33111712E+00  6.29735114E+00
  16   16   7      Te   52  --   2.37799889E+02  5.20382284E+01 -1.33107955E+00  6.29735095E+00
  17   17   8      Te   52  --   2.33697008E+02  1.46782595E+02 -1.59159716E+00  6.26675421E+00
  18   18   8      Te   52  --   2.33697008E+02  1.46092353E+02 -1.59054312E+00  6.26675825E+00
------------------------------------------------------------------------------------------------
  Sum                            2.67131186E+03  6.04274345E+02  1.22619004E-09  1.28000002E+02
```

critic2 took 36.6 s, reading the grids included, with 16 threads (Intel(R) Xeon(R) Processor).

| Element | Valence | Mean N | Hirshfeld charge (e) | Bader charge (e) |
| --- | --- | --- | --- | --- |
| Na | 7 | 6.791 | +0.209 | +0.844 |
| Sr | 10 | 9.628 | +0.372 | +1.559 |
| Te | 6 | 6.282 | -0.282 | -1.555 |
| F | 7 | 7.321 | -0.321 | -0.911 |

The nominal charges are oxidation states that were assumed with the composition, and not calculated, so they need not be this structure's. Against them the mean Bader charges are Na +0.84 for +1 (84%), Sr +1.56 for +2 (78%), Te -1.56 for -2 (78%) and F -0.91 for -1 (91%).

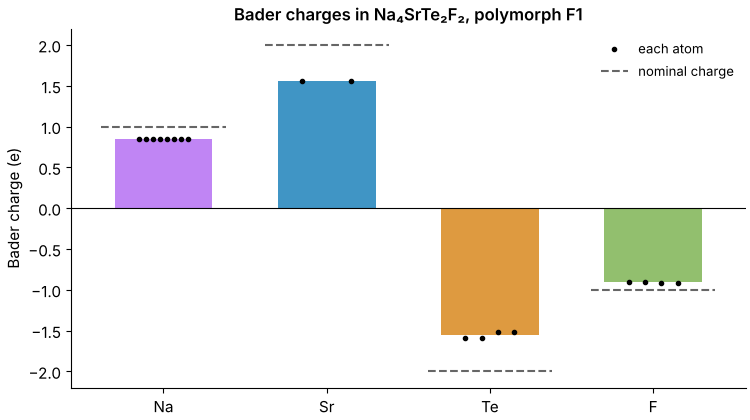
The Bader charge of each atom (dots) and each element's mean (bars), with the assumed nominal charges (dashed).

Neighbours are pairs with no third atom in the sphere that they span, and within 1.2 times either atom's nearest distance, with each distance scaled by the two covalent radii. A contact with under a fifth of the density of the densest one between the same elements is left out, as is one whose line dips twice. Along each pair's straight line the density of all electrons was interpolated, and its least value found. That lies close to the bond critical point of an unbent bond. It is low where closed shells touch, and higher where electrons are shared. Its place divides the distance into two radii.

| Pair | Distance (Å) | In the cell | Least density (e/Å³) | First radius (Å) | Second radius (Å) |
| --- | --- | --- | --- | --- | --- |
| Sr–F1 | 2.446 | 4 | 0.240 | 1.30 | 1.15 |
| Na1–F1 | 2.210 | 4 | 0.166 | 1.02 | 1.19 |
| Na2–F2 | 2.280 | 4 | 0.140 | 1.05 | 1.23 |
| Na1–F2 | 2.306 | 4 | 0.131 | 1.06 | 1.25 |
| Na3–F2 | 2.324 | 4 | 0.125 | 1.07 | 1.25 |
| Sr–Te2 | 3.373 | 4 | 0.122 | 1.52 | 1.86 |
| Sr–Te2 | 3.465 | 4 | 0.101 | 1.52 | 1.94 |
| Sr–Te1 | 3.934 | 2 | 0.048 | 1.69 | 2.24 |
| Na1–Te1 | 3.244 | 8 | 0.067 | 1.20 | 2.04 |
| Na1–Te2 | 3.266 | 8 | 0.063 | 1.21 | 2.06 |
| Na3–Te1 | 3.269 | 8 | 0.066 | 1.21 | 2.06 |
| Na2–Te1 | 3.270 | 2 | 0.066 | 1.21 | 2.06 |
| Na2–Te1 | 3.306 | 4 | 0.062 | 1.22 | 2.08 |
| Na2–Te2 | 3.317 | 2 | 0.060 | 1.23 | 2.09 |
| Na2–Na3 | 3.243 | 8 | 0.031 | 1.65 | 1.59 |
| Na1–Na3 | 3.257 | 4 | 0.031 | 1.63 | 1.63 |
| Sr–Sr | 4.460 | 4 | 0.027 | 2.23 | 2.23 |

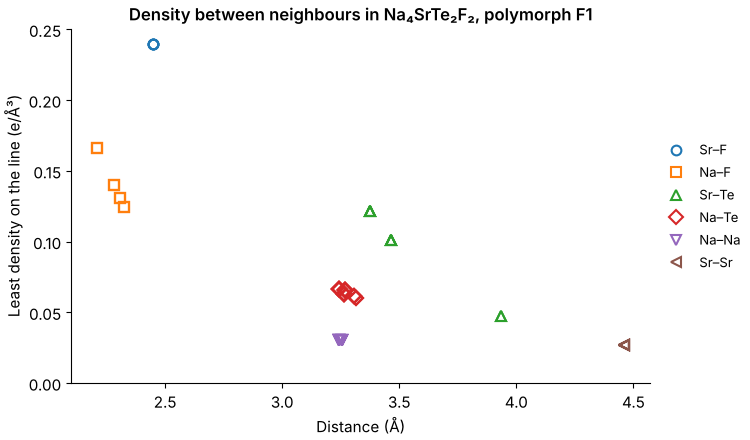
The least electron density on the straight line between each pair of neighbours, against their distance.

This is the density in e/Å³ along the densest contact of each pair of elements, against the share of the way from the first atom to the second.

| Share | Sr–F, 2.45 Å | Na–F, 2.21 Å | Sr–Te, 3.37 Å | Na–Te, 3.24 Å | Na–Na, 3.26 Å | Sr–Sr, 4.46 Å |
| --- | --- | --- | --- | --- | --- | --- |
| 0.15 | 18.7 | 12.8 | 4.83 | 3.9 | 3.85 | 2.49 |
| 0.20 | 5.35 | 5.54 | 2.43 | 1.09 | 1.07 | 0.954 |
| 0.25 | 3.06 | 2.32 | 1.2 | 0.325 | 0.313 | 0.31 |
| 0.30 | 1.92 | 0.981 | 0.542 | 0.118 | 0.105 | 0.103 |
| 0.35 | 1.12 | 0.439 | 0.25 | 0.0692 | 0.0486 | 0.045 |
| 0.40 | 0.633 | 0.229 | 0.143 | 0.0714 | 0.0345 | 0.0307 |
| 0.45 | 0.368 | 0.168 | 0.122 | 0.0947 | 0.0312 | 0.0274 |
| 0.50 | 0.255 | 0.188 | 0.143 | 0.135 | 0.0307 | 0.027 |
| 0.55 | 0.249 | 0.276 | 0.194 | 0.199 | 0.0311 | 0.0274 |
| 0.60 | 0.337 | 0.454 | 0.279 | 0.295 | 0.0342 | 0.0307 |
| 0.65 | 0.552 | 0.796 | 0.41 | 0.442 | 0.0482 | 0.045 |
| 0.70 | 1.01 | 1.45 | 0.629 | 0.693 | 0.105 | 0.103 |
| 0.75 | 1.94 | 2.65 | 1.13 | 1.31 | 0.312 | 0.31 |
| 0.80 | 3.75 | 4.83 | 3.05 | 3.69 | 1.07 | 0.954 |
| 0.85 | 7.07 | 8.36 | 11.8 | 13.7 | 3.84 | 2.49 |

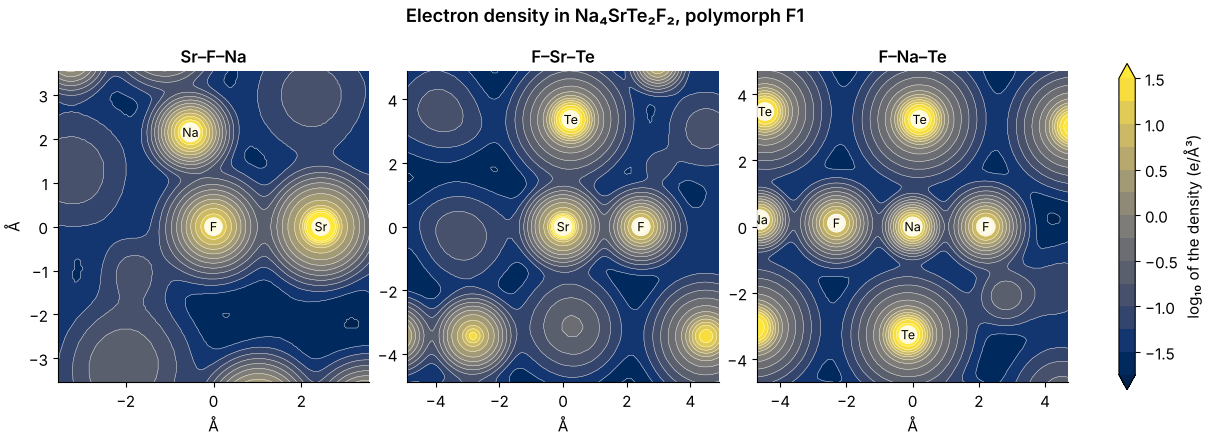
The density of all electrons in planes through Sr–F–Na, F–Sr–Te and F–Na–Te, with contours a quarter of a decade apart. Atoms within 0.35 Å of a plane are labelled.

The electron localisation function, ELF, is near 1 where electrons pair, 0.5 in a uniform gas, and near 0 between closed shells. It was found from the smooth valence orbitals on a grid of 28×40×80 points, so it is only qualitative near a nucleus, and means nothing inside the cores. These are its values along the same lines.

| Share | Sr–F | Na–F | Sr–Te | Na–Te | Na–Na | Sr–Sr |
| --- | --- | --- | --- | --- | --- | --- |
| 0.25 | 0.88 | 0.31 | 0.85 | 0.21 | 0.23 | 0.59 |
| 0.30 | 0.88 | 0.32 | 0.69 | 0.03 | 0.04 | 0.13 |
| 0.35 | 0.84 | 0.17 | 0.29 | 0.02 | 0.01 | 0.03 |
| 0.40 | 0.62 | 0.04 | 0.09 | 0.10 | 0.01 | 0.02 |
| 0.45 | 0.26 | 0.01 | 0.12 | 0.45 | 0.02 | 0.04 |
| 0.50 | 0.07 | 0.08 | 0.40 | 0.73 | 0.02 | 0.04 |
| 0.55 | 0.09 | 0.32 | 0.71 | 0.82 | 0.02 | 0.04 |
| 0.60 | 0.27 | 0.62 | 0.83 | 0.85 | 0.01 | 0.02 |
| 0.65 | 0.57 | 0.77 | 0.86 | 0.87 | 0.01 | 0.03 |
| 0.70 | 0.78 | 0.82 | 0.86 | 0.86 | 0.04 | 0.13 |
| 0.75 | 0.83 | 0.84 | 0.84 | 0.84 | 0.23 | 0.59 |

| Pair | Mean ELF where the density is least |
| --- | --- |
| Sr–F | 0.07 |
| Na–F | 0.01 |
| Sr–Te | 0.09 |
| Na–Te | 0.03 |
| Na–Na | 0.02 |
| Sr–Sr | 0.04 |

Its maxima above 0.6 that lie over 0.45 Å from every nucleus mark bonding pairs, lone pairs, or the closed outer shell of an anion or a cation. One this close to a heavy atom can lie inside its core. In a void with almost no density the function is unreliable. Those over 0.5 Å beyond the nearest atom's covalent radius aren't listed. This is the highest beside each site.

| Nearest site | ELF | Fractional position | Distance (Å) | Next nearest | Its distance (Å) |
| --- | --- | --- | --- | --- | --- |
| Sr | 0.89 | 0.179 0.750 0.625 | 0.67 | F1 | 2.25 |
| Te2 | 0.88 | 0.321 0.250 0.688 | 1.12 | Na1 | 2.39 |
| Te1 | 0.87 | 0.107 0.350 0.150 | 1.11 | Na1 | 2.18 |
| F1 | 0.84 | 0.679 0.700 0.675 | 0.56 | Na1 | 1.68 |
| F2 | 0.84 | 0.321 0.725 0.138 | 0.55 | Na2 | 1.80 |

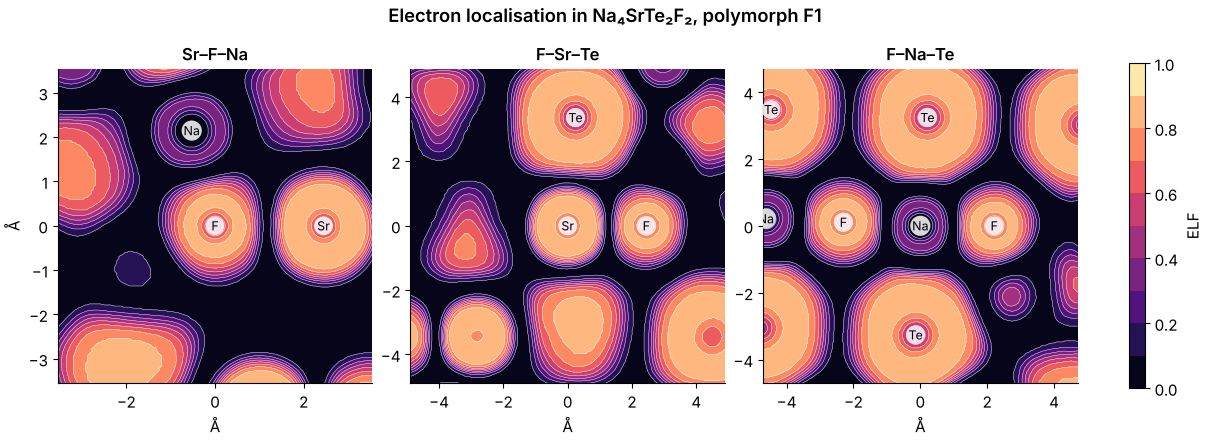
The electron localisation function of the valence electrons in planes through Sr–F–Na, F–Sr–Te and F–Na–Te. Atoms within 0.35 Å of a plane are labelled, and values inside their cores mean nothing. Any specks or ragged edges where the density is low are numerical noise.

VASP averages an electron's electrostatic energy in the smooth density over a small sphere round each nucleus. Between atoms of one element, a lower energy tends to bind the core electrons more tightly. It isn't a core level, which also feels exchange and correlation, and the true shape of the atom's own shells inside its sphere. So calculated core levels can split by more or less. These are VASP's values in eV, with the atoms in order of atomic number.

```
 average (electrostatic) potential at core
       1-119.4567       2-119.4571       3-119.4817       4-119.4815       5 -50.7279
       6 -50.7283       7 -50.9316       8 -50.9314       9 -50.8739      10 -50.8739
      11 -50.7279      12 -50.7283      13 -62.7854      14 -62.7854      15 -94.5298
      16 -94.5295      17 -94.7862      18 -94.7858
```

| Site | Energy at the core (eV) | Below the element's mean (eV) | Madelung potential of the Bader charges (V) | Of the nominal charges (V) |
| --- | --- | --- | --- | --- |
| Na1 | -50.728 | -0.09 | -7.94 | -9.35 |
| Na2 | -50.931 | +0.12 | -7.38 | -8.86 |
| Na3 | -50.874 | +0.06 | -7.38 | -8.91 |
| Sr | -62.785 | 0.00 | -11.87 | -14.71 |
| Te1 | -94.530 | -0.13 | +11.45 | +14.13 |
| Te2 | -94.786 | +0.13 | +11.29 | +14.89 |
| F1 | -119.457 | -0.01 | +10.66 | +12.68 |
| F2 | -119.482 | +0.01 | +11.32 | +12.59 |

The Madelung potentials are Ewald sums over point charges at the other nuclei. A higher one binds electrons more tightly, but it leaves out the atom's own charge and the shapes of its neighbours, so it need not follow small shifts. Their energy, E = ½ Σ qV, is -5.54 eV per atom with the Bader charges and -8.29 with the nominal ones.
